# Compression and biaxial strain: Sr5Ti9Hg3PbO27, polymorph F3

The nominal charges in Sr5Ti9Hg3PbO27 are Sr +2, Ti +4, Hg +2, Pb +2 and O -2.

## Compression and biaxial strain of Sr5Ti9Hg3PbO27, polymorph F3

The elastic constants hold for small strains. These calculations go further, to see how the crystal stiffens under pressure, which of its bonds give way, and what it would cost to hold it to a substrate. They also follow its gap.

This polymorph has several orderings, and the values are for one of them: F3-13, 45 atoms in P1, standing for 53% of the weight at 300 K.

### The set-up

The settings and the unstrained structure are those of the elastic constants: VASP with plane waves up to 600 eV and r²SCAN+rVV10, in a cell of 45 atoms with a 3×2×2 k-mesh. There is no spin polarisation or spin–orbit coupling. Normal stresses first have the finite basis's offset taken off, which the strained cells put at 0.666 GPa, with tension positive, times the unstrained volume over the cell's own. The unstrained cell keeps a stress of 0.073 0.085 0.101 0.002 -0.007 0.000 GPa, with tension positive and in the order xx, yy, zz, yz, xz, xy. All pressures, stresses and energies here are counted from the unstrained cell's. A gap is the least over the k-mesh and the two k-points at which an earlier k-mesh had its band edges, so an edge that moved elsewhere, or to another k-point that was equivalent before the strain, would be missed. The k-points are in the calculated cell's reciprocal vectors. A relaxation starts from a guess in the open learned potential PET-OMat, as far as that stays near the start, and DFT takes it to forces under 10 meV/Å, or 20 after eight points. One that doesn't get there may end by repeating its best geometry. For each point the listings have VASP's last cycle, its energy in eV and its stress, and then the largest force. The stress is in kbar, in the order xx, yy, zz, xy, yz, zx, and is positive in compression, so a tenth of the mean of the first three is a pressure in GPa. The unstrained cell's last point was:

```
DAV:  14    -0.722226545158E+03   -0.21100E-08   -0.24401E-08  2112   0.123E-03
   1 F= -.72222655E+03 E0= -.72222655E+03  d E =-.101006E-59
  in kB      -7.39008    -7.50543    -7.66935     0.00424    -0.02475     0.07175
```

The levels, in eV, are:

```
on the mesh  k = 0.3333 0.5000 0.0000  highest filled 5.2001  lowest empty 7.9338
on the mesh  k = 0.0000 0.0000 0.5000  highest filled 5.0090  lowest empty 7.5970
at an edge   k = 0.4000 0.3333 0.0000  highest filled 5.2244  lowest empty 7.9265
at an edge   k = 0.0000 0.0000 0.5000  highest filled 5.0090  lowest empty 7.5969
```

The gap is 7.5969 − 5.2244 = 2.3725 eV.

### Under pressure

At each pressure the cell and the atoms relax to the least enthalpy, E + PV. The cell keeps its atoms and whatever symmetry it has, so a transition that needs a larger or less symmetric one would not show. Space groups are those found within 0.01 Å.

At a target of 2.00 GPa the points were:

```
point 1
DAV:  12    -0.722194198196E+03    0.13373E-05   -0.37480E-06  3072   0.202E-02
   1 F= -.72219420E+03 E0= -.72219420E+03  d E =-.543422E-33
  in kB      12.23731    12.00061    11.74480    -0.06185    -0.15370     0.13340
  largest force 25.7 meV/Å
point 2
DAV:  10    -0.722191364881E+03   -0.12198E-05   -0.25428E-06  2904   0.178E-02
   1 F= -.72219136E+03 E0= -.72219136E+03  d E =-.166730E-14
  in kB      12.66317    12.54095    12.32217     0.01046    -0.06385     0.06165
  largest force 12.1 meV/Å
point 3
DAV:   8    -0.722191113205E+03   -0.92251E-06   -0.48759E-06  3464   0.142E-02
   1 F= -.72219111E+03 E0= -.72219111E+03  d E =-.101307-132
  in kB      12.56974    12.47588    12.31124     0.01177    -0.01297     0.06379
  largest force 7.2 meV/Å
```

The last point's cell, positions and forces are:

```
  volume of cell :      522.44
      direct lattice vectors                 reciprocal lattice vectors
     5.472153836  0.001488903 -0.002820541     0.182760332 -0.061043335  0.000625732
     2.731433855  8.177756840 -0.000333830    -0.000034034  0.122294229 -0.001473875
     0.007025134  0.140715780 11.675679895     0.000044149 -0.000011250  0.085648226

 POSITION                                       TOTAL-FORCE (eV/Angst)
 -----------------------------------------------------------------------------------
      4.90874      4.67221      9.83103        -0.001116     -0.000065      0.003282
      3.07453      2.61821     10.25629        -0.000104     -0.000051      0.002010
      4.67910      0.39107     10.89008        -0.000369     -0.000037      0.001817
      6.93338      6.01536      6.85468        -0.001168     -0.000196      0.002048
      6.36417      3.40945      7.77047        -0.000616      0.001180      0.001829
      4.32468      1.44765      8.25321        -0.000056     -0.000439      0.001770
      4.68082      6.47712      4.65322        -0.000825     -0.000062      0.002649
      3.08018      4.22542      5.25626        -0.000197      0.001320      0.001891
      4.92131      2.15441      5.68946        -0.000088      0.000410      0.001636
      2.20166      1.66512      6.04223        -0.000865      0.000738      0.001602
      3.19084      7.93884      6.43504        -0.001611      0.000405      0.001643
      4.34864      5.39324      7.26231        -0.000236     -0.000105      0.002300
      4.54085      2.98443      3.23054        -0.001164     -0.000084      0.002600
      3.33475      0.64423      3.83498        -0.000049      0.000764      0.001924
      7.50179      6.51597      4.32311         0.000545     -0.000450      0.001382
      1.83697      3.80014      0.58058        -0.000902      0.000036      0.002777
      5.93033      1.52149      1.34479        -0.000180      0.000127      0.001648
      4.45632      7.43257      2.11119         0.000098     -0.000236      0.001745
      7.20013      7.45584      1.79192        -0.000362     -0.000032      0.002341
      5.94318      5.16811      2.55330        -0.000414      0.000146      0.003267
      1.81583      2.85639      3.31820         0.000301      0.000168      0.001922
      2.01705      0.36253     11.24536         0.000079     -0.000193      0.001227
      3.32032      6.05005      0.05251         0.000427      0.000244      0.001572
      4.53895      3.68720      0.63457         0.000473      0.000573      0.001901
      1.42254      0.82181      8.71142         0.000719      0.000514      0.001234
      5.89836      7.09928      9.08798         0.000553     -0.000384      0.001737
      2.21136      5.17570      9.49032         0.000099     -0.000261      0.001474
      3.20951      6.17610      5.87481         0.000365     -0.001402     -0.001713
      6.02247      7.02120      3.28793        -0.000256      0.000183     -0.003559
      3.28406      7.86381      0.70830         0.002539      0.001374     -0.001312
      5.99024      3.33053      2.00867         0.000866      0.001171     -0.001917
      3.31060      4.35931     11.02566         0.001694     -0.000700     -0.002128
      5.96432      5.30633      8.44068         0.001577     -0.004243     -0.005042
      3.21168      0.69820      9.78123         0.001718     -0.002727     -0.003990
      5.94201      1.59120      7.21391        -0.000046     -0.002670     -0.003774
      3.32944      2.47263      4.65078        -0.001812      0.002063     -0.003239
      5.97906      4.35781      5.19635        -0.000010     -0.000576     -0.005524
      3.26057      5.15018      2.59084        -0.000231      0.003335     -0.006374
      0.56720      0.63433      3.95364        -0.002641      0.002333     -0.002636
      3.25718      1.53618      1.37115         0.002806      0.000537     -0.004921
      5.98684      2.50307     10.43773         0.000177     -0.001613     -0.003384
      3.24095      3.44821      7.82014        -0.000578     -0.001235     -0.001011
      3.21853      7.06969      9.11101        -0.000410     -0.001039      0.000966
      5.94198      7.95317      6.51619         0.001440      0.001092     -0.002193
      6.02436      6.04818      0.04457        -0.000169      0.000087     -0.001475
 -----------------------------------------------------------------------------------
    total drift:                                0.004043      0.002504     -0.001027
```

The levels, in eV, are:

```
on the mesh  k = 0.3333 0.5000 0.0000  highest filled 5.3427  lowest empty 8.0318
on the mesh  k = 0.0000 0.0000 0.5000  highest filled 5.1616  lowest empty 7.7445
at an edge   k = 0.4000 0.3333 0.0000  highest filled 5.3772  lowest empty 8.0058
at an edge   k = 0.0000 0.0000 0.5000  highest filled 5.1616  lowest empty 7.7446
```

The gap is 7.7445 − 5.3772 = 2.3673 eV.

At a target of 5.00 GPa the points were:

```
point 1
DAV:  13    -0.722030470787E+03    0.15157E-06   -0.54772E-06  3432   0.170E-02
   1 F= -.72203047E+03 E0= -.72203047E+03  d E =-.257038E-29
  in kB      41.66432    41.21984    41.04115    -0.15739    -0.31366     0.30077
  largest force 53.1 meV/Å
point 2
DAV:  11    -0.722018126466E+03   -0.36537E-06   -0.41338E-06  3160   0.198E-02
   1 F= -.72201813E+03 E0= -.72201813E+03  d E =-.252401E-17
  in kB      42.73274    42.62627    42.40315     0.00803    -0.10165     0.08538
  largest force 17.5 meV/Å
point 3
DAV:   8    -0.722017535002E+03   -0.84138E-06   -0.62141E-06  3504   0.195E-02
   1 F= -.72201754E+03 E0= -.72201754E+03  d E =-.354976E-14
  in kB      42.58566    42.45347    42.33939     0.01164    -0.02147     0.06004
  largest force 12.9 meV/Å
point 4
DAV:  14    -0.721735002961E+03    0.24536E-06   -0.56152E-06  3328   0.193E-02
   1 F= -.72173500E+03 E0= -.72173500E+03  d E =-.849776E-24
  in kB      61.75078    52.46588    67.61463    -0.03506    -2.43996    -0.96456
  largest force 989.5 meV/Å
point 5
DAV:  15    -0.722020890750E+03   -0.53892E-06   -0.35906E-06  3168   0.174E-02
   1 F= -.72202089E+03 E0= -.72202089E+03  d E =-.214517-140
  in kB      41.80253    41.87091    41.49917    -0.00432     0.11081     0.09716
  largest force 12.8 meV/Å
point 6
DAV:   8    -0.722020598456E+03   -0.20058E-05   -0.16317E-05  4536   0.242E-02
   1 F= -.72202060E+03 E0= -.72202060E+03  d E =-.626461-138
  in kB      41.77112    41.72047    41.52836    -0.00072     0.13015     0.07309
  largest force 14.7 meV/Å
point 7
DAV:  16    -0.721996440323E+03    0.18664E-06   -0.59071E-06  3352   0.207E-02
   1 F= -.72199644E+03 E0= -.72199644E+03  d E =-.120852E-11
  in kB      44.99274    42.96756    46.27151     0.20579    -0.23428    -0.41513
  largest force 114.9 meV/Å
point 8
DAV:  16    -0.722018370082E+03   -0.13004E-06   -0.27150E-06  2944   0.169E-02
   1 F= -.72201837E+03 E0= -.72201837E+03  d E =-.328888-131
  in kB      41.99120    41.81439    41.68622     0.01104     0.05311     0.01201
  largest force 24.0 meV/Å
point 9
DAV:   8    -0.722016143174E+03   -0.15588E-05   -0.47046E-06  3424   0.159E-02
   1 F= -.72201614E+03 E0= -.72201614E+03  d E =-.257412-130
  in kB      42.49759    42.24130    42.30510     0.02351    -0.00028    -0.01785
  largest force 14.4 meV/Å
```

The last point's cell, positions and forces are:

```
  volume of cell :      514.06
      direct lattice vectors                 reciprocal lattice vectors
     5.439131421  0.003010817 -0.005857082     0.183887621 -0.061316347  0.000738020
     2.717232803  8.148961776 -0.001223402    -0.000069549  0.122737986 -0.001493192
     0.000500676  0.141122989 11.600063275     0.000092841 -0.000018015  0.086206641

 POSITION                                       TOTAL-FORCE (eV/Angst)
 -----------------------------------------------------------------------------------
      4.87827      4.65861      9.78903         0.002318      0.000010     -0.002159
      3.05151      2.60601     10.21402        -0.000021      0.001079      0.001096
      4.65958      0.38865     10.83065        -0.004890      0.001221     -0.003100
      6.88242      5.99060      6.81096        -0.002066      0.000615      0.001592
      6.32165      3.40993      7.73333        -0.001140      0.000337      0.003407
      4.29842      1.44832      8.21974         0.002578     -0.000902      0.004520
      4.66230      6.46737      4.65190         0.001346      0.001851      0.004150
      3.06192      4.22294      5.24367        -0.000051     -0.000919      0.000679
      4.88599      2.15514      5.66630        -0.000531      0.001750     -0.000300
      2.17943      1.66879      6.01950        -0.002139     -0.000035      0.002220
      3.15032      7.91708      6.40842        -0.001790     -0.004406     -0.001139
      4.31468      5.37957      7.24037        -0.002270     -0.000083      0.003032
      4.50924      2.97779      3.22024         0.002347      0.001865      0.000889
      3.31214      0.64812      3.82733         0.000597     -0.004264      0.001310
      7.46717      6.49729      4.29323        -0.003533      0.000778     -0.002392
      1.82734      3.79000      0.59285         0.005787      0.001136     -0.001401
      5.90334      1.51665      1.34785         0.000699     -0.001307      0.000037
      4.42664      7.40344      2.11485        -0.005588      0.003053     -0.006039
      7.15458      7.43806      1.78585         0.003644      0.000709      0.000521
      5.90324      5.15067      2.56197         0.000256     -0.003027      0.003224
      1.80435      2.85034      3.31577        -0.005818      0.003964     -0.004512
      2.00977      0.35172     11.18223        -0.000061      0.002369     -0.001356
      3.30821      6.02699      0.06264         0.000222     -0.001305     -0.000058
      4.51633      3.67410      0.64587        -0.006499      0.003308     -0.005455
      1.42595      0.82172      8.66446         0.001786      0.001268      0.002046
      5.87820      7.06833      9.04075         0.001978     -0.004770      0.000607
      2.19912      5.14900      9.43878        -0.000785     -0.000622      0.001719
      3.18367      6.14376      5.81115        -0.000456     -0.002090     -0.000450
      5.97515      6.99843      3.23946         0.000565      0.000001     -0.001277
      3.25934      7.83894      0.67810         0.005231     -0.002559      0.002088
      5.95093      3.33337      1.95355         0.001861      0.002664      0.003164
      3.29013      4.34774     10.91743         0.003526     -0.001407      0.004583
      5.92021      5.26113      8.35031         0.003179     -0.003198     -0.003365
      3.18943      0.68839      9.68665         0.004031     -0.001143      0.006393
      5.91285      1.57183      7.13392        -0.002822     -0.000511     -0.001439
      3.29009      2.46932      4.58143        -0.002010      0.001137     -0.000866
      5.93854      4.33769      5.13748         0.000634      0.000126     -0.006228
      3.23248      5.13561      2.55104        -0.001048      0.004384     -0.004031
      0.54751      0.63896      3.91458        -0.002691     -0.002240     -0.006532
      3.23396      1.53850      1.34631         0.001437     -0.001484     -0.005291
      5.94433      2.49227     10.35289        -0.000661     -0.001746     -0.004583
      3.22178      3.41867      7.74163         0.002370      0.005675      0.006448
      3.19310      7.04427      9.03541         0.001337      0.001343      0.014262
      5.91096      7.92940      6.46114        -0.002023     -0.004566     -0.008044
      5.98126      6.04140      0.00137         0.001167      0.001938      0.002029
 -----------------------------------------------------------------------------------
    total drift:                               -0.003250      0.002596      0.002944
```

The levels, in eV, are:

```
on the mesh  k = 0.3333 0.5000 0.0000  highest filled 5.5354  lowest empty 8.1767
on the mesh  k = 0.0000 0.0000 0.5000  highest filled 5.3687  lowest empty 7.9372
at an edge   k = 0.4000 0.3333 0.0000  highest filled 5.5836  lowest empty 8.1272
at an edge   k = 0.0000 0.0000 0.5000  highest filled 5.3688  lowest empty 7.9370
```

The gap is 7.9370 − 5.5836 = 2.3534 eV.

At a target of 10.00 GPa the points were:

```
point 1
DAV:  13    -0.721514530064E+03   -0.73470E-06   -0.17502E-05  4904   0.182E-02
   1 F= -.72151453E+03 E0= -.72151453E+03  d E =-.102881E-41
  in kB      90.37518    89.71525    89.67316    -0.24196    -0.52583     0.37866
  largest force 80.7 meV/Å
point 2
DAV:  11    -0.721481591948E+03    0.42612E-06   -0.31713E-06  3000   0.214E-02
   1 F= -.72148159E+03 E0= -.72148159E+03  d E =-.158117E-33
  in kB      92.64053    92.52707    92.30444    -0.01058    -0.12693     0.12456
  largest force 20.9 meV/Å
point 3
DAV:   8    -0.721480470517E+03   -0.63913E-06   -0.28577E-06  3152   0.160E-02
   1 F= -.72148047E+03 E0= -.72148047E+03  d E =-.431745E-28
  in kB      92.47545    92.36571    92.23392     0.00542    -0.02309     0.09431
  largest force 8.7 meV/Å
point 4
DAV:  10    -0.721473680941E+03    0.20319E-05   -0.11847E-05  4032   0.262E-02
   1 F= -.72147368E+03 E0= -.72147368E+03  d E =-.918656E-23
  in kB      92.26400    92.06694    92.34984    -0.01249     0.02925     0.16747
  largest force 40.6 meV/Å
point 5
DAV:  10    -0.721483853338E+03    0.19589E-05   -0.16392E-05  4344   0.245E-02
   1 F= -.72148385E+03 E0= -.72148385E+03  d E =-.893538E-20
  in kB      92.04561    91.96012    91.78007     0.01423     0.01282     0.05139
  largest force 5.7 meV/Å
```

The last point's cell, positions and forces are:

```
  volume of cell :      502.48
      direct lattice vectors                 reciprocal lattice vectors
     5.392079812  0.003455802 -0.006601921     0.185497679 -0.061671503  0.000782519
     2.694422930  8.104375630 -0.000217394    -0.000080969  0.123417013 -0.001527618
    -0.001188696  0.142355570 11.501039483     0.000106479 -0.000033068  0.086949083

 POSITION                                       TOTAL-FORCE (eV/Angst)
 -----------------------------------------------------------------------------------
      4.83411      4.63188      9.71104         0.000994      0.000247     -0.000219
      3.02832      2.58278     10.13601         0.000063     -0.000771      0.000712
      4.64117      0.38118     10.72584        -0.002749     -0.000054      0.000019
      6.82510      5.94730      6.74450        -0.001097      0.001084      0.002355
      6.26414      3.39324      7.67058         0.000506     -0.000074      0.001649
      4.25646      1.44319      8.14690         0.001862      0.000723      0.002170
      4.64471      6.44465      4.63384         0.000027      0.001064      0.001558
      3.04136      4.21204      5.19565         0.000069     -0.000870      0.002331
      4.84210      2.14926      5.61587        -0.000576      0.000587      0.001619
      2.15568      1.67286      5.97466         0.000157      0.000075      0.000724
      3.11855      7.87883      6.36601        -0.001397     -0.000772      0.001449
      4.27107      5.35424      7.18860        -0.000554      0.000123      0.002867
      4.46940      2.96302      3.18986         0.001591     -0.000107      0.000967
      3.28294      0.65096      3.79843         0.000637     -0.000668      0.002429
      7.42160      6.47397      4.24728        -0.001149     -0.000865      0.001517
      1.81628      3.76867      0.58953         0.003322      0.000931      0.001611
      5.86198      1.50678      1.33372        -0.000390      0.000004      0.001813
      4.37887      7.35384      2.10928         0.000042      0.001589     -0.000954
      7.08356      7.40730      1.76243         0.002672     -0.001061      0.002934
      5.85683      5.12518      2.54870        -0.000988     -0.001008      0.002869
      1.78658      2.83564      3.29495        -0.001629      0.001083      0.000428
      2.01093      0.33692     11.09553        -0.000329      0.001503      0.000073
      3.28602      5.98942      0.06158         0.001592      0.000305      0.001191
      4.48108      3.65219      0.64389        -0.001147      0.001765     -0.000789
      1.41925      0.82641      8.60035         0.000429     -0.000963      0.001147
      5.83471      7.02757      8.95538         0.001130     -0.000894      0.000155
      2.17841      5.10803      9.35526        -0.001559      0.000617      0.002199
      3.14863      6.10622      5.76213         0.000062      0.000064     -0.002157
      5.91073      6.96052      3.21380         0.000222      0.000988     -0.003192
      3.21826      7.79860      0.66552        -0.000900     -0.001147     -0.001146
      5.89189      3.31892      1.93088         0.000882      0.003049     -0.003913
      3.25191      4.32916     10.81765         0.002590      0.000339     -0.000159
      5.86935      5.22597      8.27324        -0.001403     -0.003243     -0.003466
      3.15614      0.68935      9.59503         0.002565     -0.002503      0.001624
      5.86283      1.56538      7.06977        -0.000841     -0.002364     -0.001390
      3.25148      2.45424      4.54051        -0.002565      0.002021     -0.004639
      5.88347      4.30911      5.08647         0.000822     -0.001004     -0.003265
      3.19631      5.10399      2.52502        -0.000776      0.000845     -0.002118
      0.53450      0.63753      3.87781        -0.002348      0.001567     -0.001659
      3.19909      1.53695      1.33300         0.000661      0.000409     -0.002251
      5.88912      2.48588     10.26457        -0.000256     -0.000369     -0.002551
      3.19875      3.40118      7.67307         0.000525     -0.000355      0.000229
      3.16502      7.00558      8.95823        -0.001370     -0.001977     -0.000675
      5.85860      7.88708      6.40749         0.000793     -0.000672     -0.004298
      5.91605      6.01647     -0.00287        -0.000192      0.000758      0.000199
 -----------------------------------------------------------------------------------
    total drift:                               -0.005581     -0.000676     -0.030681
```

The levels, in eV, are:

```
on the mesh  k = 0.3333 0.5000 0.0000  highest filled 5.8259  lowest empty 8.4644
on the mesh  k = 0.0000 0.0000 0.5000  highest filled 5.6454  lowest empty 8.2303
at an edge   k = 0.4000 0.3333 0.0000  highest filled 5.8945  lowest empty 8.4061
at an edge   k = 0.0000 0.0000 0.5000  highest filled 5.6455  lowest empty 8.2302
```

The gap is 8.2302 − 5.8945 = 2.3357 eV.

Together, the points are:

| pressure (GPa) | volume (Å³/atom) | energy (meV/atom) | a, b, c (Å) | space group | gap (eV) | Hg–O (Å) | Pb–O (Å) | Sr–O (Å) | Ti–O (Å) |
| --- | --- | --- | --- | --- | --- | --- | --- | --- | --- |
| 0.000 | 11.753 | 0.00 | 5.4970, 8.6450, 11.7366 | P1 | 2.373 | 2.4015 | 2.7709 | 2.7326 | 1.9691 |
| 2.006 | 11.610 | 0.79 | 5.4722, 8.6219, 11.6765 | P1 | 2.367 | 2.3937 | 2.7590 | 2.7211 | 1.9602 |
| 5.006 | 11.423 | 4.68 | 5.4391, 8.5900, 11.6009 | P1 | 2.353 | 2.3830 | 2.7440 | 2.7063 | 1.9491 |
| 9.980 | 11.166 | 16.50 | 5.3921, 8.5405, 11.5019 | P1 | 2.336 | 2.3698 | 2.7243 | 2.6864 | 1.9345 |

By 9.98 GPa the crystal's lengths have changed by -1.69% on average, and its mean bond lengths by -1.32% for Hg–O, -1.68% for Pb–O, -1.69% for Sr–O and -1.76% for Ti–O. The columns of bonds follow the same pairs of atoms at every pressure, those that at rest are within 1.2 times an atom's nearest distance and under 1 Å longer than the sum of the covalent radii, or else under 1.1 times that sum, counting only a cation's distances to anions.

The Birch–Murnaghan equation of third order is P = (3K/2)(x⁷ − x⁵)[1 + (3/4)(K′ − 4)(x² − 1)], with x = (V₀/V)^(1/3). With V₀ held at 11.753 Å³/atom, a fit to 4 points gives K = 154.1 ± 0.2 GPa and K′ = 9.39 ± 0.05, where the error bars are the standard errors of the fit. It returns the pressures 0.000 2.008 5.005 9.980 GPa, and misses none by more than 0.002. A single crystal under pressure has the same stress everywhere, so K should equal Reuss's bound from the elastic tensor, which is 150.7 GPa.

The parabola through the three points nearest to zero pressure gives the gap a slope of -1.8 ± 2.0 meV/GPa. Against the logarithm of the volume the slope, which is the gap's deformation potential, is +0.23 ± 0.32 eV. The error bar is the largest change as further points join the fit.

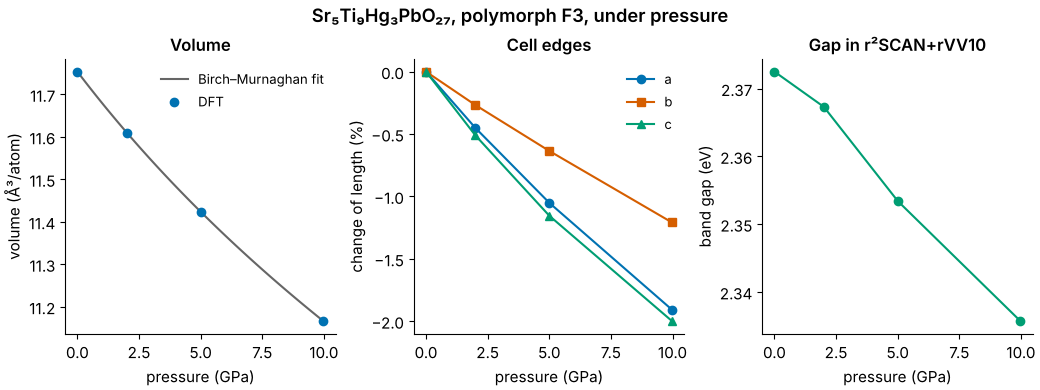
The volume of polymorph F3 against pressure (left), and the change in its cell's edges (middle) and its gap in DFT (right). That is the conventional P1 cell of these runs, whose a, b and c at rest are 5.50, 8.65 and 11.74 Å. At 9.98 GPa the volume is 5.0% smaller than at rest.

### As a strained film

The (0 0 1) planes are the lattice's most widely spaced, with the normal (0.00, 0.00, 1.00), and are the one orientation tried for a film. That plane is stretched or squeezed equally in all directions, as a substrate would hold it, with a positive misfit for a stretch, while the atoms, the thickness and the tilt of the cell's third axis relax. The cell is bulk crystal, with no surface or interface.

At a misfit of -2.0% the points were:

```
point 1
DAV:  12    -0.721725149551E+03   -0.40248E-06   -0.42423E-06  3072   0.255E-02
   1 F= -.72172515E+03 E0= -.72172515E+03  d E =-.277523E-44
  in kB      66.82866    71.46567   -13.11153     0.78775    -1.00013     0.18385
  largest force 44.6 meV/Å
point 2
DAV:  10    -0.721728447319E+03   -0.11513E-05   -0.18730E-06  3000   0.157E-02
   1 F= -.72172845E+03 E0= -.72172845E+03  d E =-.159957E-32
  in kB      68.54392    74.28984    -7.73681     1.01726    -0.00293     0.08154
  largest force 9.8 meV/Å
```

The last point's cell, positions and forces are:

```
  volume of cell :      515.48
      direct lattice vectors                 reciprocal lattice vectors
     5.387040760  0.000112512 -0.005512215     0.185632642 -0.062077201  0.000657783
     2.686929534  8.034774376 -0.008401401    -0.000003972  0.124458928 -0.001341555
     0.000728427  0.128372906 11.909423628     0.000085916  0.000059066  0.083966478

 POSITION                                       TOTAL-FORCE (eV/Angst)
 -----------------------------------------------------------------------------------
      4.82976      4.58662     10.01490         0.003505      0.003085     -0.004241
      3.03477      2.55973     10.44422        -0.000300      0.000397     -0.004316
      4.60211      0.36485     11.12170         0.005320     -0.001066      0.004893
      6.82944      5.90200      6.97778         0.004307      0.001357     -0.001313
      6.27022      3.34631      7.91015        -0.000955      0.001463     -0.000614
      4.23745      1.40511      8.39856        -0.001281     -0.001910      0.000077
      4.60277      6.36471      4.71309         0.005292      0.002790     -0.002079
      3.04188      4.16612      5.33240        -0.002219      0.000317      0.002207
      4.83942      2.10691      5.79495         0.001878     -0.000495      0.004870
      2.16322      1.65559      6.14314        -0.002006      0.001377      0.001093
      3.16895      7.80346      6.55195        -0.001755      0.001374      0.004108
      4.27462      5.28886      7.39130        -0.002255      0.001767      0.001562
      4.48266      2.93119      3.28927         0.001070     -0.000171      0.001659
      3.27366      0.64659      3.89321        -0.000478     -0.000163      0.001667
      7.37179      6.40598      4.40828        -0.002523      0.001364      0.002698
      1.82210      3.71600      0.58505         0.003779     -0.000598     -0.003340
      5.84375      1.49633      1.36410        -0.002354      0.001091     -0.001556
      4.39050      7.30958      2.13488         0.002952     -0.000621      0.004527
      7.09218      7.32068      1.82787         0.002148      0.000217     -0.002555
      5.85666      5.09064      2.57023        -0.002201      0.001027     -0.001602
      1.79580      2.82080      3.37141         0.004246     -0.000379      0.004451
      1.97367      0.34458     11.46251         0.000584     -0.000704     -0.003491
      3.26579      5.94188      0.04892         0.000424      0.000688     -0.002135
      4.48461      3.62243      0.63296         0.001655     -0.000610      0.002668
      1.38855      0.80795      8.88787         0.003161      0.000842      0.002952
      5.81686      6.97121      9.23902        -0.002678      0.002735     -0.001797
      2.17491      5.06433      9.68397        -0.002179      0.001540      0.000922
      3.14671      6.04427      5.98329        -0.004325     -0.004887     -0.007325
      5.90758      6.88488      3.35166        -0.001470     -0.003966     -0.002569
      3.21217      7.72582      0.72928        -0.003458      0.001906      0.001478
      5.88596      3.26422      2.06249        -0.002289     -0.000686     -0.000633
      3.24361      4.27263     11.26597        -0.000899      0.002265     -0.001289
      5.86042      5.19436      8.61196        -0.006124     -0.000531      0.000088
      3.14603      0.67480     10.00284        -0.005308     -0.001941      0.003142
      5.83160      1.54341      7.36320        -0.004090     -0.006151     -0.001859
      3.27502      2.40902      4.74726         0.002148     -0.004367     -0.002691
      5.88418      4.27312      5.29834         0.000043      0.001358      0.000885
      3.19194      5.06040      2.64285        -0.000329     -0.001107      0.000319
      0.55428      0.61517      4.03935         0.000261      0.001671      0.002082
      3.18959      1.50323      1.41236         0.000136      0.001006      0.000316
      5.88682      2.44911     10.65797         0.000247      0.001351     -0.000206
      3.19164      3.38012      7.98550         0.003938      0.000398      0.000995
      3.15815      6.93467      9.28955         0.003281     -0.004910     -0.007097
      5.83431      7.80882      6.64470         0.001865      0.001048      0.006952
      5.91840      5.93668      0.04904        -0.000765      0.000830     -0.003903
 -----------------------------------------------------------------------------------
    total drift:                                0.017023     -0.008060      0.000814
```

The levels, in eV, are:

```
on the mesh  k = 0.3333 0.5000 0.0000  highest filled 5.4970  lowest empty 8.1965
on the mesh  k = 0.0000 0.0000 0.0000  highest filled 5.3120  lowest empty 7.9798
at an edge   k = 0.4000 0.3333 0.0000  highest filled 5.5431  lowest empty 8.1746
at an edge   k = 0.0000 0.0000 0.5000  highest filled 5.3171  lowest empty 7.9968
```

The gap is 7.9798 − 5.5431 = 2.4367 eV.

At a misfit of +2.0% the points were:

```
point 1
DAV:  12    -0.721793098635E+03   -0.39292E-06   -0.82037E-06  3672   0.234E-02
   1 F= -.72179310E+03 E0= -.72179310E+03  d E =-.183980E-46
  in kB     -68.29410   -68.68126    -3.08542    -1.81321     0.43883    -0.26597
  largest force 69.1 meV/Å
point 2
DAV:  11    -0.721801256017E+03    0.15445E-05   -0.32982E-06  3232   0.183E-02
   1 F= -.72180126E+03 E0= -.72180126E+03  d E =-.111023E-28
  in kB     -66.34346   -67.96348    -7.25730    -2.00962    -0.07248    -0.18143
  largest force 39.9 meV/Å
point 3
DAV:   9    -0.721802648517E+03    0.20885E-05   -0.42994E-06  3184   0.229E-02
   1 F= -.72180265E+03 E0= -.72180265E+03  d E =-.187531E-23
  in kB     -65.34267   -67.09187    -7.43637    -1.79795    -0.21622    -0.31658
  largest force 24.0 meV/Å
point 4
DAV:  10    -0.721803087808E+03    0.10635E-06   -0.12226E-05  4256   0.237E-02
   1 F= -.72180309E+03 E0= -.72180309E+03  d E =-.700847E-21
  in kB     -64.10194   -65.88126    -6.94778    -1.26549    -0.29654    -0.48083
  largest force 28.1 meV/Å
point 5
DAV:   9    -0.721803027334E+03    0.11522E-05   -0.11079E-05  3896   0.283E-02
   1 F= -.72180303E+03 E0= -.72180303E+03  d E =-.223736E-18
  in kB     -65.56595   -67.16846    -7.61831    -1.66654    -0.05710    -0.02546
  largest force 14.9 meV/Å
point 6
DAV:   8    -0.721803286125E+03   -0.26294E-06   -0.10029E-05  3984   0.270E-02
   1 F= -.72180329E+03 E0= -.72180329E+03  d E =-.855627E-18
  in kB     -65.40120   -67.10904    -7.62577    -1.40819    -0.00662     0.03626
  largest force 13.1 meV/Å
point 7
DAV:   8    -0.721803467396E+03   -0.12945E-05   -0.21221E-05  4840   0.348E-02
   1 F= -.72180347E+03 E0= -.72180347E+03  d E =-.780146E-18
  in kB     -65.02803   -67.14771    -7.39165    -1.09173    -0.08253     0.04633
  largest force 11.3 meV/Å
point 8
DAV:   9    -0.721803101460E+03    0.11020E-05   -0.87299E-06  3824   0.224E-02
   1 F= -.72180310E+03 E0= -.72180310E+03  d E =-.314697E-18
  in kB     -64.58274   -67.21448    -7.31681    -0.66198    -0.05882     0.07354
  largest force 6.7 meV/Å
```

The last point's cell, positions and forces are:

```
  volume of cell :      543.54
      direct lattice vectors                 reciprocal lattice vectors
     5.606910007  0.000121291  0.011577722     0.178351977 -0.059643851  0.000323709
     2.796582798  8.362732819  0.029409990     0.000001149  0.119584115 -0.001809364
     0.037616706  0.175402224 11.592671289    -0.000178125 -0.000243812  0.086265662

 POSITION                                       TOTAL-FORCE (eV/Angst)
 -----------------------------------------------------------------------------------
      5.01240      4.78826      9.77021         0.000664      0.000894     -0.002247
      3.15084      2.71554     10.19456        -0.000302      0.000426     -0.002616
      4.76836      0.44932     10.79865        -0.001223      0.001383     -0.000432
      7.07829      6.16725      6.84803         0.000243      0.001217      0.000775
      6.53152      3.44914      7.72157        -0.001408     -0.003594      0.000375
      4.44221      1.49566      8.20981        -0.003289     -0.000932      0.001148
      4.77947      6.59704      4.64743         0.000558      0.000006     -0.001025
      3.14969      4.26949      5.26342         0.000814     -0.002758     -0.001756
      5.05273      2.19290      5.66694         0.000730      0.000980     -0.002098
      2.25281      1.65554      5.99714         0.002645      0.000210     -0.000987
      3.25228      8.08525      6.41051         0.001733     -0.000082     -0.000893
      4.45304      5.53836      7.23506        -0.002650      0.001661     -0.002208
      4.62545      3.04563      3.22866         0.001968      0.000387     -0.001610
      3.43190      0.62068      3.81720         0.000613      0.000209      0.000157
      7.68087      6.63195      4.32328        -0.001227      0.001328     -0.001112
      1.83758      3.87412      0.59819         0.004041      0.000421     -0.004345
      6.03847      1.53020      1.36388         0.001082     -0.001918     -0.000530
      4.55233      7.59010      2.12832         0.000224      0.000710     -0.000349
      7.35661      7.60276      1.80554        -0.000800     -0.000198      0.000398
      6.07381      5.25534      2.56826         0.001128     -0.001230     -0.000492
      1.83820      2.90382      3.29890         0.000935     -0.000343     -0.000941
      2.06568      0.42123     11.17574         0.000287      0.002281      0.001204
      3.33871      6.17214      0.07117         0.000526     -0.001205      0.000478
      4.60694      3.75799      0.65210        -0.001245     -0.001050     -0.001205
      1.44787      0.85338      8.65263        -0.000393     -0.000023      0.000484
      6.00139      7.29812      9.07697        -0.001252      0.002293      0.001377
      2.23670      5.35235      9.42192        -0.000953      0.001340      0.003326
      3.34183      6.35572      5.86656        -0.002156     -0.000574      0.006006
      6.23869      7.19532      3.30076        -0.001415      0.000116      0.002478
      3.44265      8.07776      0.74865         0.000442     -0.001773      0.000933
      6.19930      3.42566      2.01598        -0.003352      0.000480      0.005216
      3.50212      4.52797     10.95152        -0.004931      0.001072      0.004383
      6.14543      5.58145      8.43238        -0.002163     -0.003644      0.003523
      3.34480      0.82018      9.70194        -0.002147     -0.000749      0.003685
      6.14902      1.68690      7.19214         0.002685     -0.002457      0.002591
      3.46964      2.55098      4.64503        -0.002718     -0.001408      0.005063
      6.14982      4.47002      5.20682         0.000551     -0.000820     -0.000012
      3.40983      5.27137      2.60778         0.000676      0.001366     -0.002333
      0.63506      0.66724      3.94462        -0.001646      0.001915      0.000236
      3.39235      1.57962      1.36785         0.000946      0.002175     -0.002233
      6.18487      2.61065     10.37981         0.001839      0.000638     -0.001541
      3.33763      3.58368      7.78991         0.004637     -0.002691     -0.003848
      3.31859      7.26895      9.08198         0.001654     -0.000130     -0.004856
      6.12939      8.15858      6.47695         0.004188      0.004180     -0.003199
      6.31740      6.19965      0.10213        -0.000538     -0.000109     -0.000968
 -----------------------------------------------------------------------------------
    total drift:                                0.017643     -0.005902     -0.020188
```

The levels, in eV, are:

```
on the mesh  k = 0.3333 0.5000 0.0000  highest filled 4.8974  lowest empty 7.7175
on the mesh  k = 0.0000 0.0000 0.5000  highest filled 4.7186  lowest empty 7.1728
at an edge   k = 0.4000 0.3333 0.0000  highest filled 4.9052  lowest empty 7.7596
at an edge   k = 0.0000 0.0000 0.5000  highest filled 4.7185  lowest empty 7.1729
```

The gap is 7.1728 − 4.9052 = 2.2676 eV.

The stress that the unstrained cell keeps does work on any strain, which would favour one sign. So the strain energy is the energy less V₀ σ₀:ε, where ε is the whole strain of the relaxed cell. Together, the points are:

| misfit (%) | energy (meV/atom) | strain energy (meV/atom) | from the elastic tensor (meV/atom) | mean tension in the plane (GPa) | strain along the normal (%) | space group | gap (eV) |
| --- | --- | --- | --- | --- | --- | --- | --- |
| -2.0 | 11.07 | 11.19 | 10.39 | -7.904 | 1.48 | P1 | 2.437 |
| 0.0 | 0.00 | 0.00 | 0.00 | 0.000 | 0.00 | P1 | 2.373 |
| 2.0 | 9.41 | 9.27 | 10.39 | 5.863 | -1.22 | P1 | 2.268 |

The elastic tensor gives this plane a biaxial modulus M of 354.1 GPa, an energy of M e² per volume, and a strain along the normal of -0.67 e. The strain energies depart from that as the response stops being linear.

A strain can split a band edge or change which band it is, so the gap's slope is given for each side, from the unstrained point and the nearest other. For each 1% by which the misfit rises it is -32 meV when squeezed and -52 meV when stretched.

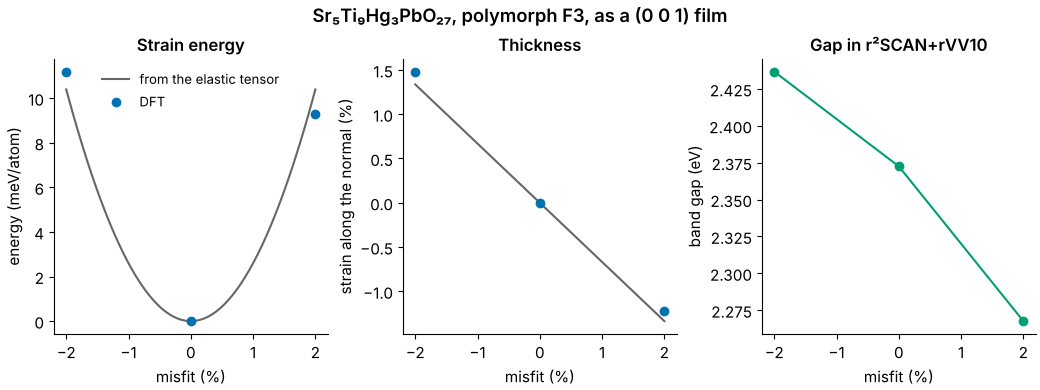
The strain energy of polymorph F3 when its (0 0 1) plane is stretched or squeezed equally in all directions (left), and its strain along the normal (middle) and its gap in DFT (right). The grey lines are what the elastic tensor predicts.

### How far to trust it

The error bars are those of the fits, and leave out the functional's error and the effect of temperature. These runs follow this polymorph alone, in its own cell and symmetry, so they would miss most transitions. These gaps are those of r²SCAN+rVV10, which are usually too small, so their changes mean more than their sizes.
